# The electronic structure of TiRe6Si2O18, state by state

The nominal charges in TiRe6Si2O18 are Ti +4, Re +4, Si +4 and O -2. A search with a learned interatomic potential found its low states, of which a few were chosen to stand for the rest. The states were relaxed in DFT (VASP 6.6.1, r²SCAN+rVV10, PAW, a cutoff of 600 eV, no spin-orbit coupling and no U), keeping their symmetry. They were picked by the potential's energies, as the lowest states of the close polymorphs and of some unlike ones, with samples of the orderings, so some low states are left out. The relaxations used a coarser k-mesh than the final energies and bands. Spins started parallel, so other magnetic orders weren't tried here. A structure is given by its space group, its conventional cell in Å and degrees, and one atom of each site, with its Wyckoff position and fractional coordinates. Wave vectors and meshes refer to the primitive cell that was calculated, which isn't always the one printed. An atom's neighbours are those within 1.2 times the distance of its nearest, with each distance scaled by the two atoms' covalent radii, and any within the sum of those radii.

F1-SQS, a special quasirandom structure of polymorph S1, has 54 atoms in the cell that was calculated.
Its relaxation, from the learned potential's structure, with the volume in Å³/atom, the pressure in GPa, the largest force in eV/Å and the energy in meV/atom above the last step's:
9.466 +2.12 0.184 +1.01
9.515 +0.12 0.062 +0.03
9.520 -0.01 0.033 0.00
Relaxed:
C2/m; a 16.663, b 8.008, c 9.257, α 90.0, β 123.7, γ 90.0
Ti 4i 0.830 0.500 0.581
Si 4i 0.005 0.000 0.255
Si 4i 0.164 0.500 0.914
Re 4h 0.000 0.330 0.500
Re 8j 0.165 0.166 0.674
Re 8j 0.335 0.335 0.844
Re 4g 0.000 0.668 0.000
O 8j 0.885 0.336 0.512
O 8j 0.048 0.154 0.686
O 4i 0.231 0.000 0.871
O 4i 0.107 0.000 0.475
O 8j 0.217 0.345 0.857
O 8j 0.887 0.654 0.025
O 4i 0.059 0.500 0.189
O 8j 0.278 0.166 0.655
O 8j 0.945 0.845 0.813
O 4i 0.724 0.500 0.346
O 4i 0.100 0.000 0.959
O 4i 0.061 0.500 0.696
Ti has 6 O at 1.89–1.91 Å; Re has 6 O at 1.97–2.03 Å; Si has 6 O at 1.76–1.79 Å; Re–Re contacts of 2.64–2.72 Å.
By those neighbours, no two Ti share an anion; the Re polyhedra share edges with one another and form sheets; no two Si share an anion. All the bonds between cations and anions together form a three-dimensional network.

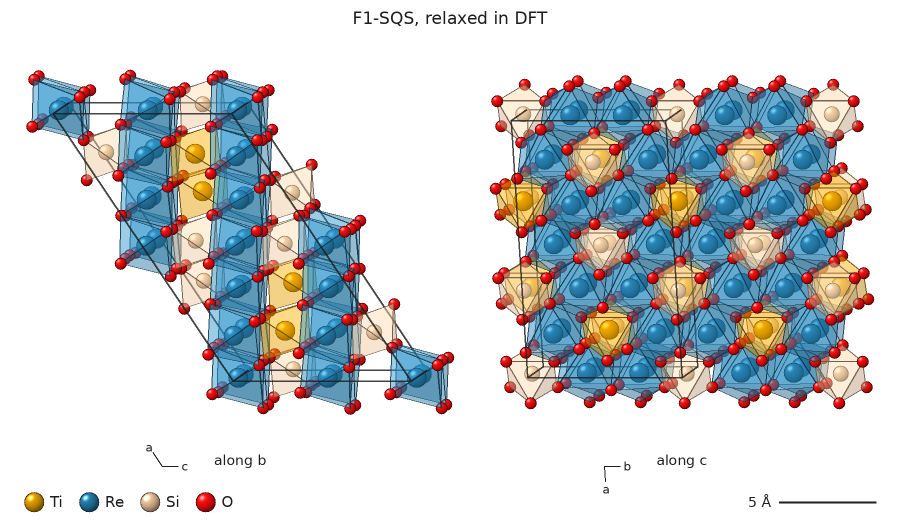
F1-SQS, relaxed in DFT, seen along b (left) and along c (right), with its conventional cell outlined. Polyhedra are drawn round Ti, Re and Si.

Volume 9.52 Å³/atom. Energy +15.0 meV/atom above DFT's lowest, where the learned potential had +14.7 above its own lowest of these.
On the final k-mesh, 4×3×4, the largest force is 0.059 eV/Å.
The gap is 0.28 eV, and direct.
The valence top lies at k = (0.000, 0.000, 0.500) in the calculated cell's axes, and is 62% Re d and 34% O p. Its inverse masses along x, y and z are 2.53, 3.10 and 1.53 per electron mass.
The conduction bottom lies at k = (0.000, 0.000, 0.500) in the calculated cell's axes, and is 60% Re d, 21% Ti d and 17% O p. Its inverse masses along x, y and z are 1.55, 2.00 and 1.08 per electron mass.
The relaxation and the bands in r²SCAN+rVV10 took 10851 s on 16 CPU cores (Intel(R) Xeon(R) Processor @ 2.80GHz).
In our DFT code, on that code's own k-mesh, r²SCAN without rVV10 gives a gap of 0.56 eV and the hybrid with 5.7% exact exchange 0.78 eV. That share is 1/ε∞, with ε∞ = 17.59 from r²SCAN's linear response for S1, since this one's own ε∞ wasn't calculated. Adding the shift gives 0.50 eV.
The density of states per eV and atom, smeared by 0.1 eV, against the energy in eV from the valence top. An orbital's share counts only what lies in the atoms' spheres. Energies with no states are left out. Columns: total, O p, Ti d, Re d.
-8.0: 0.56 0.28 0.01 0.09
-7.8: 0.61 0.31 0.01 0.11
-7.6: 0.60 0.31 0.01 0.11
-7.4: 0.59 0.30 0.01 0.10
-7.2: 0.57 0.30 0.01 0.09
-7.0: 0.66 0.36 0.01 0.11
-6.8: 0.66 0.36 0.01 0.11
-6.6: 0.59 0.32 0.01 0.10
-6.4: 0.61 0.34 0.01 0.09
-6.2: 0.67 0.38 0.01 0.10
-6.0: 0.68 0.39 0.00 0.10
-5.8: 0.71 0.41 0.00 0.09
-5.6: 0.65 0.38 0.00 0.08
-5.4: 0.65 0.39 0.00 0.08
-5.2: 0.48 0.29 0.00 0.06
-5.0: 0.47 0.29 0.00 0.05
-4.8: 0.54 0.34 0.00 0.05
-4.6: 0.55 0.35 0.00 0.06
-4.4: 0.59 0.38 0.01 0.06
-4.2: 0.58 0.38 0.00 0.06
-4.0: 0.60 0.40 0.00 0.06
-3.8: 0.61 0.41 0.00 0.06
-3.6: 0.83 0.56 0.01 0.08
-3.4: 0.91 0.64 0.01 0.07
-3.2: 0.73 0.53 0.00 0.05
-3.0: 0.38 0.29 0.00 0.02
-2.8: 0.05 0.04 0.00 0.00
-2.2: 0.07 0.02 0.00 0.03
-2.0: 0.28 0.08 0.00 0.13
-1.8: 0.39 0.12 0.01 0.18
-1.6: 0.40 0.12 0.01 0.20
-1.4: 0.42 0.13 0.01 0.21
-1.2: 0.47 0.15 0.01 0.23
-1.0: 0.52 0.15 0.01 0.27
-0.8: 0.45 0.13 0.01 0.23
-0.6: 0.22 0.07 0.00 0.11
-0.4: 0.07 0.02 0.00 0.04
-0.2: 0.04 0.01 0.00 0.02
0.0: 0.01 0.00 0.00 0.00
0.2: 0.01 0.00 0.00 0.00
0.4: 0.03 0.00 0.00 0.01
0.6: 0.08 0.01 0.02 0.04
0.8: 0.20 0.03 0.04 0.10
1.0: 0.32 0.05 0.06 0.17
1.2: 0.38 0.07 0.05 0.21
1.4: 0.47 0.08 0.05 0.28
1.6: 0.56 0.09 0.07 0.33
1.8: 0.55 0.09 0.08 0.31
2.0: 0.51 0.09 0.08 0.29
2.2: 0.49 0.08 0.07 0.29
2.4: 0.42 0.07 0.05 0.26
2.6: 0.27 0.05 0.10 0.10
2.8: 0.14 0.02 0.07 0.04
3.2: 0.01 0.00 0.00 0.01
3.4: 0.14 0.01 0.01 0.08
3.6: 0.31 0.04 0.05 0.16
3.8: 0.51 0.06 0.08 0.26
4.0: 0.44 0.06 0.06 0.23
4.2: 0.39 0.07 0.04 0.21
4.4: 0.45 0.08 0.04 0.24
4.6: 0.48 0.10 0.03 0.27
4.8: 0.49 0.11 0.02 0.27
5.0: 0.45 0.10 0.02 0.26
5.2: 0.40 0.09 0.01 0.23
5.4: 0.31 0.07 0.01 0.19
5.6: 0.06 0.01 0.00 0.04
5.8: 0.04 0.00 0.00 0.01
6.0: 0.10 0.02 0.03 0.02
6.2: 0.20 0.05 0.06 0.05
6.4: 0.23 0.06 0.06 0.07
6.6: 0.22 0.05 0.05 0.06
6.8: 0.11 0.03 0.02 0.03
7.0: 0.05 0.01 0.00 0.00
7.2: 0.05 0.01 0.00 0.00
7.4: 0.05 0.01 0.00 0.00
7.6: 0.08 0.02 0.00 0.00
7.8: 0.07 0.02 0.00 0.00
8.0: 0.10 0.02 0.00 0.00
8.2: 0.07 0.02 0.00 0.00
8.4: 0.07 0.02 0.00 0.00
8.6: 0.13 0.03 0.00 0.01
8.8: 0.18 0.04 0.00 0.01

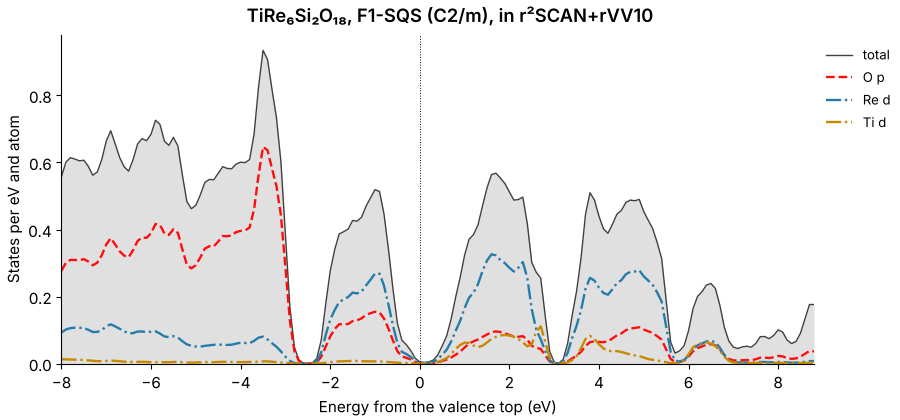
Density of states of F1-SQS, smeared by 0.1 eV. The gap on the k-mesh is 0.28 eV. The valence top has most weight on Re d, and the conduction bottom on Re d. No bands along a path were calculated for this cell of 54 atoms.

S1, an ordered state, has 27 atoms in the cell that was calculated.
Its relaxation, from the learned potential's structure, with the volume in Å³/atom, the pressure in GPa, the largest force in eV/Å and the energy in meV/atom above the last step's:
9.464 +2.31 0.219 +1.05
9.516 +0.09 0.111 -0.02
9.520 0.00 0.057 0.00
9.521 0.00 0.008 0.00
Relaxed:
P-31m; a 4.617, b 4.617, c 13.925, α 90.0, β 90.0, γ 120.0
Ti 1a 0.000 0.000 0.000
Si 2e 0.000 0.000 0.339
Re 2d 0.667 0.333 0.500
Re 4h 0.667 0.333 0.823
O 6k 0.327 0.327 0.087
O 6k 0.000 0.692 0.736
O 6k 0.689 0.000 0.412
Ti has 6 O at 1.93 Å; Re has 6 O at 2.00–2.01 Å; Si has 6 O at 1.76 Å; Re–Re contacts of 2.67 Å.
By those neighbours, no two Ti share an anion; the Re polyhedra share edges with one another and form sheets; no two Si share an anion. All the bonds between cations and anions together form a three-dimensional network.

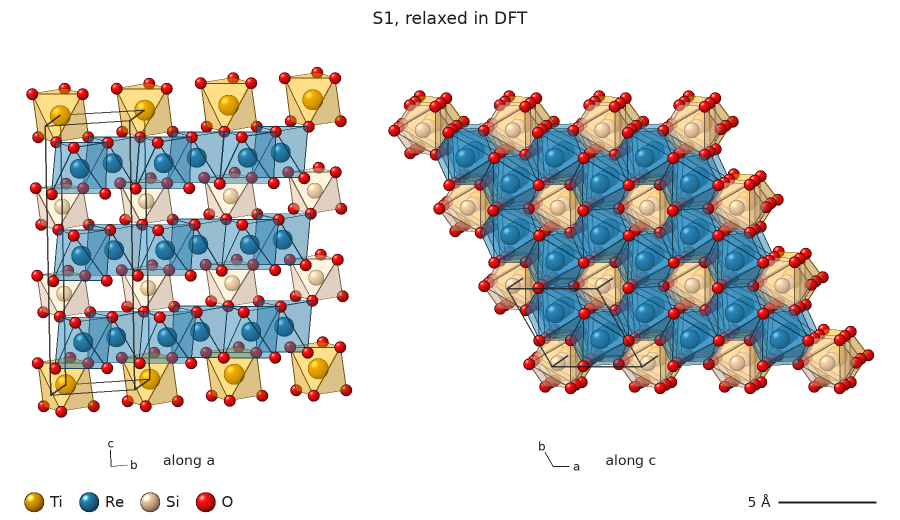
S1, relaxed in DFT, seen along a (left) and along c (right), with its conventional cell outlined. Polyhedra are drawn round Ti, Re and Si.

Volume 9.52 Å³/atom. Energy 0.0 meV/atom above DFT's lowest, where the learned potential had 0.0 above its own lowest of these.
On the final k-mesh, 6×6×2, the largest force is 0.052 eV/Å.
The gap is 0.20 eV, and direct.
The valence top lies at A, and is 62% Re d and 35% O p. Its inverse masses along x, y and z are 3.64, 3.64 and 0.88 per electron mass.
The conduction bottom lies at A, and is 54% Re d, 28% Ti d and 16% O p, 2-fold degenerate or nearly so. Its inverse masses along x, y and z, as a mean over those bands, are 3.12, 3.12 and 0.70 per electron mass.
The relaxation and the bands in r²SCAN+rVV10 took 1218 s on 16 CPU cores (AMD EPYC).
In our DFT code, on that code's own k-mesh, r²SCAN without rVV10 gives a gap of 0.42 eV and the hybrid with 5.7% exact exchange 0.66 eV. That share is 1/ε∞, with ε∞ = 17.59 from r²SCAN's linear response for this state. Adding the shift gives 0.44 eV.
The bands nearest the valence top, in eV from it:
Γ: -1.05 -1.05 -0.93 -0.93 -0.68 -0.68 -0.18 -0.16 0.26 0.26 0.81 0.81 1.33 1.33 1.45 1.61
M: -1.87 -1.76 -1.27 -1.25 -1.23 -1.07 -0.90 -0.79 0.71 1.37 1.43 1.48 1.48 1.68 1.69 1.72
K: -2.04 -1.91 -1.82 -1.82 -1.46 -1.46 -1.35 -1.35 1.22 1.22 1.90 1.90 1.96 2.15 2.17 2.20
A: -1.06 -0.93 -0.93 -0.72 -0.65 -0.65 -0.61 0.00 0.19 0.19 1.01 1.01 1.13 1.13 1.45 1.61
L: -1.89 -1.74 -1.36 -1.22 -1.10 -1.06 -0.92 -0.85 0.72 1.37 1.38 1.44 1.59 1.64 1.65 1.76
H: -2.06 -1.90 -1.76 -1.76 -1.62 -1.62 -1.26 -1.26 1.22 1.22 1.94 1.94 1.96 2.13 2.13 2.15
H_2: -2.06 -1.90 -1.76 -1.76 -1.62 -1.62 -1.26 -1.26 1.22 1.22 1.94 1.94 1.96 2.13 2.13 2.15
0.2 of the way from Γ to M: -1.09 -1.06 -0.99 -0.96 -0.77 -0.71 -0.28 -0.22 0.34 0.48 0.89 0.90 1.26 1.37 1.50 1.62
0.4 of the way from Γ to M: -1.36 -1.29 -1.05 -0.88 -0.88 -0.85 -0.49 -0.39 0.54 0.89 1.00 1.07 1.28 1.46 1.60 1.78
0.6 of the way from Γ to M: -1.64 -1.64 -1.18 -1.05 -0.90 -0.89 -0.69 -0.62 0.67 1.07 1.20 1.28 1.43 1.58 1.67 1.78
0.8 of the way from Γ to M: -1.85 -1.77 -1.26 -1.20 -1.09 -0.98 -0.82 -0.78 0.70 1.28 1.33 1.43 1.51 1.66 1.68 1.73
0.2 of the way from M to K: -1.87 -1.76 -1.35 -1.29 -1.26 -1.14 -0.91 -0.89 0.78 1.32 1.49 1.49 1.56 1.69 1.74 1.76
0.4 of the way from M to K: -1.85 -1.78 -1.51 -1.41 -1.39 -1.22 -1.13 -0.98 0.92 1.29 1.56 1.60 1.73 1.74 1.82 1.90
0.6 of the way from M to K: -1.87 -1.85 -1.67 -1.57 -1.52 -1.36 -1.28 -1.10 1.06 1.28 1.68 1.75 1.82 1.88 1.97 2.06
0.8 of the way from M to K: -1.97 -1.89 -1.81 -1.73 -1.53 -1.41 -1.36 -1.25 1.16 1.26 1.82 1.87 1.91 2.04 2.13 2.19
0.2 of the way from K to Γ: -1.82 -1.82 -1.71 -1.64 -1.54 -1.46 -1.23 -1.08 1.08 1.28 1.69 1.69 1.89 1.93 2.03 2.17
0.4 of the way from K to Γ: -1.69 -1.63 -1.51 -1.37 -1.30 -1.08 -0.94 -0.76 0.86 1.18 1.45 1.47 1.58 1.68 1.87 1.94
0.6 of the way from K to Γ: -1.35 -1.33 -1.22 -1.10 -0.98 -0.82 -0.59 -0.47 0.60 1.01 1.08 1.17 1.41 1.43 1.70 1.82
0.8 of the way from K to Γ: -1.13 -1.06 -1.02 -0.94 -0.80 -0.73 -0.32 -0.24 0.36 0.55 0.91 0.93 1.26 1.36 1.53 1.63
0.2 of the way from Γ to A: -1.06 -1.06 -0.93 -0.93 -0.67 -0.67 -0.25 -0.11 0.25 0.25 0.83 0.83 1.32 1.32 1.45 1.61
0.4 of the way from Γ to A: -1.06 -1.00 -0.93 -0.93 -0.67 -0.67 -0.34 -0.06 0.23 0.23 0.87 0.87 1.28 1.28 1.45 1.61
0.6 of the way from Γ to A: -1.06 -0.93 -0.93 -0.91 -0.66 -0.66 -0.43 -0.03 0.21 0.21 0.92 0.92 1.23 1.23 1.45 1.61
0.8 of the way from Γ to A: -1.06 -0.93 -0.93 -0.80 -0.66 -0.66 -0.54 -0.01 0.20 0.20 0.98 0.98 1.17 1.17 1.45 1.61
0.2 of the way from A to L: -1.09 -1.05 -0.97 -0.76 -0.70 -0.67 -0.61 -0.18 0.29 0.49 1.03 1.08 1.10 1.18 1.52 1.63
0.4 of the way from A to L: -1.42 -1.27 -1.07 -0.92 -0.84 -0.66 -0.65 -0.39 0.52 0.90 0.97 1.23 1.23 1.33 1.69 1.73
0.6 of the way from A to L: -1.70 -1.59 -1.19 -1.01 -0.99 -0.77 -0.76 -0.62 0.67 1.07 1.19 1.38 1.39 1.46 1.75 1.78
0.8 of the way from A to L: -1.85 -1.76 -1.31 -1.10 -1.10 -0.94 -0.88 -0.79 0.71 1.28 1.33 1.44 1.52 1.55 1.74 1.77
0.2 of the way from L to H: -1.89 -1.74 -1.42 -1.29 -1.17 -1.07 -0.95 -0.94 0.78 1.33 1.47 1.50 1.58 1.64 1.72 1.81
0.4 of the way from L to H: -1.88 -1.75 -1.55 -1.41 -1.34 -1.19 -1.15 -0.99 0.91 1.30 1.59 1.63 1.68 1.68 1.87 1.91
0.6 of the way from L to H: -1.90 -1.84 -1.69 -1.52 -1.52 -1.37 -1.32 -1.07 1.05 1.29 1.73 1.73 1.82 1.86 2.01 2.01
0.8 of the way from L to H: -2.00 -1.87 -1.82 -1.63 -1.62 -1.54 -1.33 -1.16 1.15 1.26 1.84 1.88 1.94 2.03 2.09 2.13
0.2 of the way from H to A: -1.90 -1.84 -1.71 -1.62 -1.48 -1.41 -1.34 -1.03 1.07 1.28 1.67 1.72 1.90 1.95 2.03 2.12
0.4 of the way from H to A: -1.67 -1.55 -1.48 -1.43 -1.29 -1.09 -0.91 -0.75 0.87 1.17 1.39 1.44 1.72 1.73 1.80 1.91
0.6 of the way from H to A: -1.37 -1.31 -1.26 -1.11 -0.94 -0.73 -0.67 -0.48 0.60 1.01 1.07 1.17 1.43 1.45 1.67 1.81
0.8 of the way from H to A: -1.12 -1.08 -1.00 -0.79 -0.72 -0.66 -0.62 -0.21 0.32 0.56 1.05 1.06 1.13 1.21 1.54 1.64
0.2 of the way from L to M: -1.89 -1.75 -1.36 -1.22 -1.11 -1.06 -0.92 -0.84 0.72 1.37 1.38 1.44 1.57 1.65 1.65 1.76
0.4 of the way from L to M: -1.89 -1.75 -1.35 -1.22 -1.14 -1.06 -0.91 -0.82 0.71 1.37 1.39 1.45 1.54 1.66 1.68 1.75
0.6 of the way from L to M: -1.88 -1.76 -1.33 -1.23 -1.18 -1.07 -0.90 -0.80 0.71 1.37 1.41 1.46 1.51 1.66 1.70 1.73
0.8 of the way from L to M: -1.88 -1.76 -1.30 -1.23 -1.22 -1.07 -0.90 -0.79 0.71 1.37 1.42 1.48 1.49 1.67 1.70 1.71
0.2 of the way from H to K: -2.06 -1.90 -1.72 -1.72 -1.65 -1.65 -1.26 -1.26 1.22 1.22 1.93 1.93 1.96 2.13 2.13 2.15
0.4 of the way from H to K: -2.06 -1.90 -1.74 -1.74 -1.61 -1.61 -1.28 -1.28 1.22 1.22 1.92 1.92 1.96 2.14 2.14 2.15
0.6 of the way from H to K: -2.05 -1.90 -1.77 -1.77 -1.55 -1.55 -1.31 -1.31 1.23 1.23 1.91 1.91 1.96 2.15 2.15 2.15
0.8 of the way from H to K: -2.05 -1.91 -1.80 -1.80 -1.50 -1.50 -1.33 -1.33 1.23 1.23 1.90 1.90 1.96 2.15 2.17 2.18
0.2 of the way from K to H_2: -2.03 -1.92 -1.84 -1.84 -1.46 -1.46 -1.34 -1.34 1.22 1.22 1.91 1.91 1.96 2.16 2.16 2.22
0.4 of the way from K to H_2: -2.04 -1.92 -1.84 -1.84 -1.50 -1.50 -1.31 -1.31 1.22 1.22 1.91 1.91 1.96 2.15 2.17 2.20
0.6 of the way from K to H_2: -2.04 -1.91 -1.83 -1.83 -1.54 -1.54 -1.28 -1.28 1.22 1.22 1.92 1.92 1.96 2.15 2.17 2.18
0.8 of the way from K to H_2: -2.05 -1.91 -1.80 -1.80 -1.58 -1.58 -1.26 -1.26 1.22 1.22 1.93 1.93 1.96 2.15 2.15 2.15
The density of states per eV and atom, smeared by 0.1 eV, against the energy in eV from the valence top. An orbital's share counts only what lies in the atoms' spheres. Energies with no states are left out. Columns: total, O p, Si p, Ti d, Re s, Re d.
-8.0: 0.58 0.29 0.00 0.01 0.03 0.09
-7.8: 0.66 0.33 0.01 0.01 0.03 0.11
-7.6: 0.59 0.30 0.00 0.01 0.01 0.11
-7.4: 0.69 0.36 0.01 0.01 0.01 0.12
-7.2: 0.56 0.29 0.00 0.01 0.01 0.09
-7.0: 0.59 0.32 0.01 0.01 0.01 0.10
-6.8: 0.64 0.35 0.00 0.01 0.01 0.11
-6.6: 0.67 0.37 0.01 0.01 0.01 0.11
-6.4: 0.55 0.30 0.01 0.01 0.01 0.08
-6.2: 0.66 0.37 0.01 0.01 0.01 0.10
-6.0: 0.76 0.43 0.01 0.01 0.01 0.10
-5.8: 0.67 0.39 0.01 0.00 0.00 0.09
-5.6: 0.67 0.40 0.00 0.01 0.00 0.08
-5.4: 0.55 0.33 0.00 0.01 0.00 0.06
-5.2: 0.58 0.35 0.00 0.00 0.00 0.07
-5.0: 0.48 0.29 0.00 0.00 0.00 0.06
-4.8: 0.59 0.38 0.00 0.00 0.00 0.06
-4.6: 0.49 0.32 0.00 0.00 0.00 0.05
-4.4: 0.59 0.38 0.00 0.01 0.00 0.06
-4.2: 0.61 0.39 0.00 0.01 0.00 0.06
-4.0: 0.55 0.36 0.00 0.00 0.00 0.06
-3.8: 0.57 0.38 0.00 0.00 0.00 0.06
-3.6: 0.88 0.60 0.00 0.01 0.00 0.09
-3.4: 0.96 0.68 0.00 0.01 0.00 0.08
-3.2: 0.70 0.50 0.00 0.00 0.00 0.05
-3.0: 0.38 0.29 0.00 0.00 0.00 0.02
-2.8: 0.06 0.05 0.00 0.00 0.00 0.00
-2.4: 0.01 0.00 0.00 0.00 0.00 0.01
-2.2: 0.08 0.02 0.00 0.00 0.00 0.04
-2.0: 0.20 0.06 0.00 0.00 0.00 0.10
-1.8: 0.38 0.12 0.00 0.01 0.00 0.18
-1.6: 0.36 0.11 0.00 0.01 0.00 0.18
-1.4: 0.54 0.16 0.00 0.01 0.00 0.27
-1.2: 0.57 0.17 0.00 0.01 0.00 0.29
-1.0: 0.47 0.14 0.00 0.01 0.00 0.24
-0.8: 0.42 0.13 0.00 0.01 0.00 0.21
-0.6: 0.19 0.06 0.00 0.00 0.00 0.10
-0.4: 0.07 0.02 0.00 0.00 0.00 0.03
-0.2: 0.04 0.01 0.00 0.00 0.00 0.02
0.0: 0.01 0.00 0.00 0.00 0.00 0.00
0.2: 0.02 0.00 0.00 0.00 0.00 0.01
0.4: 0.05 0.00 0.00 0.01 0.00 0.02
0.6: 0.10 0.01 0.00 0.03 0.00 0.04
0.8: 0.18 0.02 0.00 0.05 0.00 0.08
1.0: 0.26 0.04 0.00 0.06 0.00 0.12
1.2: 0.41 0.07 0.00 0.10 0.00 0.19
1.4: 0.46 0.08 0.00 0.08 0.00 0.24
1.6: 0.64 0.11 0.00 0.09 0.00 0.36
1.8: 0.67 0.12 0.00 0.09 0.00 0.38
2.0: 0.45 0.08 0.00 0.06 0.00 0.26
2.2: 0.43 0.07 0.00 0.04 0.00 0.29
2.4: 0.48 0.08 0.00 0.08 0.00 0.28
2.6: 0.28 0.05 0.00 0.08 0.00 0.11
2.8: 0.02 0.00 0.00 0.01 0.00 0.01
3.2: 0.01 0.00 0.00 0.00 0.00 0.00
3.4: 0.17 0.01 0.00 0.04 0.00 0.07
3.6: 0.54 0.05 0.00 0.15 0.01 0.23
3.8: 0.43 0.05 0.00 0.08 0.00 0.20
4.0: 0.29 0.05 0.00 0.02 0.00 0.16
4.2: 0.33 0.06 0.00 0.01 0.00 0.19
4.4: 0.43 0.08 0.00 0.02 0.00 0.24
4.6: 0.51 0.11 0.01 0.02 0.00 0.29
4.8: 0.54 0.12 0.01 0.02 0.00 0.32
5.0: 0.44 0.10 0.01 0.01 0.00 0.25
5.2: 0.35 0.08 0.00 0.01 0.00 0.21
5.4: 0.29 0.06 0.00 0.00 0.00 0.17
5.6: 0.12 0.03 0.00 0.00 0.00 0.07
5.8: 0.10 0.02 0.00 0.02 0.01 0.03
6.0: 0.20 0.05 0.00 0.05 0.01 0.06
6.2: 0.27 0.07 0.00 0.06 0.01 0.09
6.4: 0.21 0.05 0.00 0.05 0.01 0.07
6.6: 0.07 0.02 0.00 0.02 0.00 0.02
6.8: 0.03 0.01 0.00 0.00 0.01 0.00
7.0: 0.08 0.01 0.00 0.00 0.02 0.00
7.2: 0.06 0.01 0.00 0.00 0.01 0.00
7.4: 0.06 0.01 0.00 0.00 0.02 0.00
7.6: 0.06 0.01 0.00 0.00 0.01 0.00
7.8: 0.05 0.01 0.00 0.00 0.01 0.00
8.0: 0.06 0.01 0.00 0.00 0.02 0.00
8.2: 0.15 0.03 0.00 0.00 0.04 0.01
8.4: 0.10 0.02 0.00 0.00 0.03 0.00
8.6: 0.11 0.02 0.00 0.00 0.03 0.00
8.8: 0.16 0.03 0.00 0.00 0.04 0.01
9.0: 0.24 0.04 0.00 0.00 0.04 0.01
9.2: 0.29 0.05 0.01 0.00 0.05 0.01
9.4: 0.25 0.04 0.00 0.00 0.03 0.01
9.6: 0.33 0.06 0.00 0.00 0.04 0.01
9.8: 0.25 0.05 0.00 0.00 0.01 0.01
10.0: 0.27 0.04 0.01 0.00 0.02 0.01
10.2: 0.21 0.03 0.01 0.00 0.03 0.01
10.4: 0.14 0.02 0.00 0.00 0.02 0.00
10.6: 0.19 0.03 0.00 0.00 0.01 0.01
10.8: 0.26 0.06 0.01 0.00 0.01 0.01
11.0: 0.20 0.05 0.00 0.00 0.01 0.01
11.2: 0.34 0.07 0.01 0.00 0.01 0.01
11.4: 0.29 0.05 0.01 0.00 0.02 0.01
11.6: 0.29 0.04 0.01 0.00 0.02 0.01
11.8: 0.21 0.03 0.01 0.00 0.02 0.01
12.0: 0.25 0.04 0.01 0.00 0.02 0.01
12.2: 0.31 0.05 0.01 0.00 0.03 0.01
12.4: 0.34 0.05 0.01 0.00 0.02 0.01
12.6: 0.47 0.07 0.01 0.00 0.03 0.01
12.8: 0.27 0.05 0.01 0.00 0.02 0.01
13.0: 0.24 0.04 0.01 0.00 0.01 0.01
13.2: 0.23 0.04 0.01 0.00 0.01 0.01
13.4: 0.23 0.04 0.01 0.00 0.01 0.01
13.6: 0.25 0.04 0.02 0.00 0.01 0.01
13.8: 0.50 0.10 0.06 0.00 0.02 0.02
14.0: 0.52 0.11 0.07 0.00 0.01 0.01

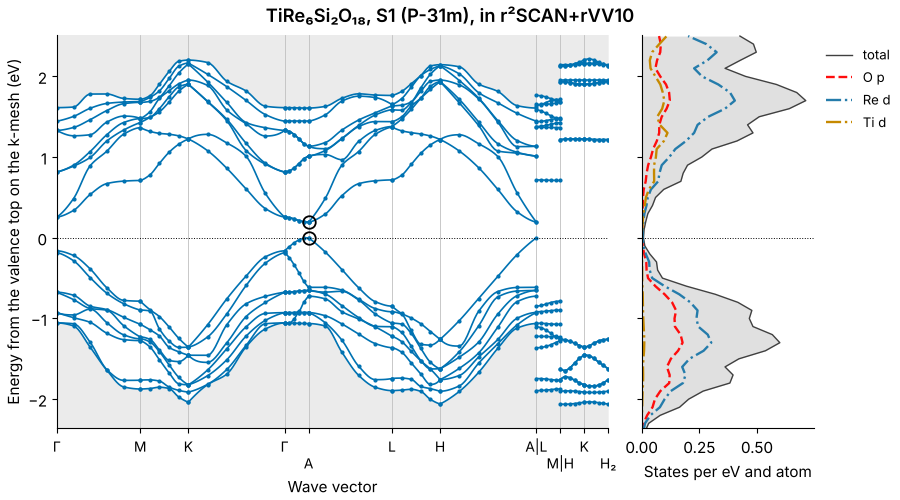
Bands and density of states of S1, in its cell of 27 atoms. The gap is 0.20 eV and direct. The valence top lies at A with most weight on Re d, and the conduction bottom at A with most on Re d. Dots are calculated levels and lines join them in order of energy; only 16 bands round the valence top were kept, and any others lie in the grey areas. Rings mark the band edges.

S8, an ordered state, has 54 atoms in the cell that was calculated.
Its relaxation, from the learned potential's structure, with the volume in Å³/atom, the pressure in GPa, the largest force in eV/Å and the energy in meV/atom above the last step's:
9.496 +2.34 0.223 +0.98
9.548 +0.14 0.115 +0.03
9.555 -0.03 0.048 -0.01
9.554 0.00 0.014 0.00
Relaxed:
P63/mcm; a 4.602, b 4.602, c 28.136, α 90.0, β 90.0, γ 120.0
Ti 2a 0.000 0.000 0.750
Si 4e 0.000 0.000 0.580
Re 4d 0.333 0.667 0.500
Re 8h 0.333 0.667 0.340
O 12k 0.678 0.678 0.705
O 12k 0.309 0.000 0.383
O 12k 0.311 0.000 0.544
Ti has 6 O at 1.95 Å; Re has 6 O at 2.00–2.01 Å; Si has 6 O at 1.76 Å; Re–Re contacts of 2.66 Å.
By those neighbours, no two Ti share an anion; the Re polyhedra share edges with one another and form sheets; no two Si share an anion. All the bonds between cations and anions together form a three-dimensional network.

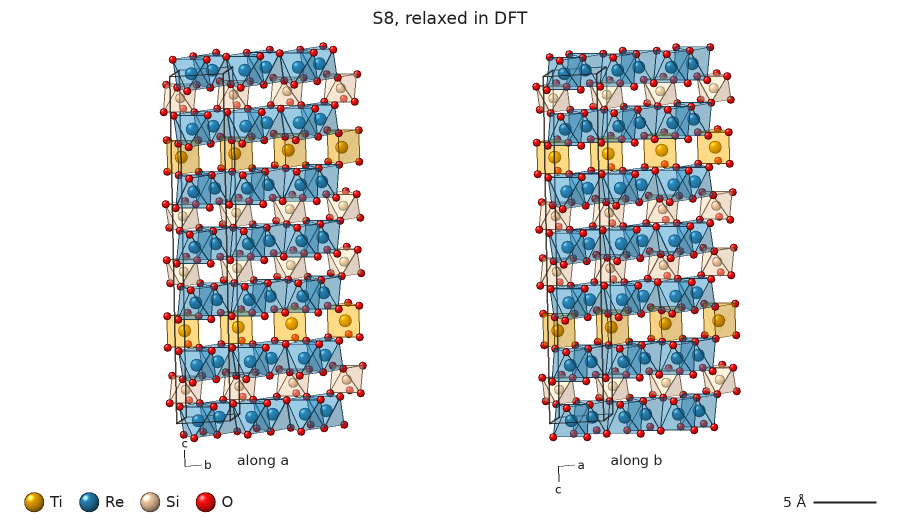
S8, relaxed in DFT, seen along a (left) and along b (right), with its conventional cell outlined. Polyhedra are drawn round Ti, Re and Si.

Volume 9.55 Å³/atom. Energy +17.9 meV/atom above DFT's lowest, where the learned potential had +17.4 above its own lowest of these.
On the final k-mesh, 6×6×1, the largest force is 0.019 eV/Å.
The gap is 0.51 eV, and direct.
The valence top lies at k = (0.000, 0.000, 0.000) in the calculated cell's axes, and is 61% Re d and 35% O p. Its inverse masses along x, y and z are 0.73, 0.73 and 0.90 per electron mass.
The conduction bottom lies at k = (0.000, 0.000, 0.000) in the calculated cell's axes, and is 63% Re d, 20% O p and 14% Ti d, 2-fold degenerate or nearly so. Its inverse masses along x, y and z, as a mean over those bands, are 0.49, 0.49 and 0.66 per electron mass.
The relaxation and the bands in r²SCAN+rVV10 took 3358 s on 16 CPU cores (AMD EPYC).
In our DFT code, on that code's own k-mesh, r²SCAN without rVV10 gives a gap of 0.52 eV and the hybrid with 5.7% exact exchange 0.76 eV. That share is 1/ε∞, with ε∞ = 17.59 from r²SCAN's linear response for S1, since this one's own ε∞ wasn't calculated. Adding the shift gives 0.76 eV.
The density of states per eV and atom, smeared by 0.1 eV, against the energy in eV from the valence top. An orbital's share counts only what lies in the atoms' spheres. Energies with no states are left out. Columns: total, O p, Ti d, Re d.
-8.0: 0.63 0.31 0.01 0.11
-7.8: 0.67 0.33 0.01 0.12
-7.6: 0.64 0.32 0.01 0.12
-7.4: 0.59 0.30 0.01 0.11
-7.2: 0.69 0.36 0.01 0.11
-7.0: 0.60 0.32 0.01 0.09
-6.8: 0.65 0.36 0.01 0.12
-6.6: 0.60 0.33 0.01 0.10
-6.4: 0.53 0.29 0.01 0.07
-6.2: 0.67 0.37 0.01 0.10
-6.0: 0.78 0.45 0.01 0.10
-5.8: 0.74 0.43 0.01 0.09
-5.6: 0.53 0.32 0.01 0.06
-5.4: 0.63 0.39 0.01 0.07
-5.2: 0.53 0.32 0.01 0.07
-5.0: 0.55 0.33 0.01 0.07
-4.8: 0.57 0.36 0.01 0.05
-4.6: 0.52 0.33 0.01 0.05
-4.4: 0.50 0.32 0.01 0.05
-4.2: 0.60 0.38 0.00 0.07
-4.0: 0.52 0.34 0.00 0.06
-3.8: 0.58 0.38 0.00 0.07
-3.6: 0.80 0.54 0.00 0.08
-3.4: 0.88 0.61 0.00 0.07
-3.2: 0.66 0.47 0.00 0.05
-3.0: 0.41 0.31 0.00 0.02
-2.8: 0.16 0.12 0.00 0.01
-2.6: 0.01 0.01 0.00 0.00
-2.4: 0.04 0.01 0.00 0.02
-2.2: 0.12 0.03 0.00 0.06
-2.0: 0.21 0.06 0.00 0.10
-1.8: 0.34 0.11 0.00 0.16
-1.6: 0.39 0.12 0.01 0.18
-1.4: 0.58 0.18 0.01 0.28
-1.2: 0.52 0.16 0.01 0.26
-1.0: 0.56 0.18 0.01 0.28
-0.8: 0.28 0.09 0.00 0.14
-0.6: 0.14 0.05 0.00 0.07
-0.4: 0.09 0.03 0.00 0.04
-0.2: 0.06 0.02 0.00 0.03
0.0: 0.01 0.00 0.00 0.01
0.4: 0.02 0.00 0.01 0.01
0.6: 0.19 0.02 0.05 0.08
0.8: 0.21 0.02 0.06 0.09
1.0: 0.25 0.03 0.07 0.11
1.2: 0.33 0.05 0.06 0.16
1.4: 0.42 0.07 0.08 0.22
1.6: 0.78 0.12 0.17 0.38
1.8: 0.65 0.12 0.07 0.38
2.0: 0.43 0.08 0.04 0.27
2.2: 0.47 0.08 0.06 0.28
2.4: 0.53 0.09 0.09 0.30
2.6: 0.16 0.03 0.02 0.10
2.8: 0.18 0.02 0.08 0.06
3.0: 0.23 0.02 0.11 0.06
3.2: 0.29 0.03 0.15 0.07
3.4: 0.07 0.01 0.02 0.02
3.6: 0.20 0.03 0.00 0.11
3.8: 0.20 0.03 0.00 0.12
4.0: 0.29 0.05 0.01 0.17
4.2: 0.41 0.08 0.01 0.23
4.4: 0.45 0.09 0.02 0.25
4.6: 0.52 0.11 0.02 0.30
4.8: 0.49 0.11 0.02 0.29
5.0: 0.43 0.09 0.01 0.25
5.2: 0.32 0.07 0.01 0.19
5.4: 0.26 0.06 0.01 0.15
5.6: 0.27 0.07 0.02 0.14
5.8: 0.30 0.08 0.04 0.14
6.0: 0.22 0.06 0.03 0.10
6.2: 0.14 0.03 0.01 0.05
6.4: 0.04 0.01 0.00 0.02
6.6: 0.01 0.00 0.00 0.00
6.8: 0.05 0.01 0.00 0.00
7.0: 0.08 0.01 0.00 0.00
7.2: 0.06 0.01 0.00 0.00
7.4: 0.06 0.01 0.00 0.00
7.6: 0.06 0.01 0.00 0.00
7.8: 0.04 0.01 0.00 0.00
8.0: 0.07 0.02 0.00 0.00
8.2: 0.13 0.03 0.00 0.01
8.4: 0.11 0.02 0.00 0.00

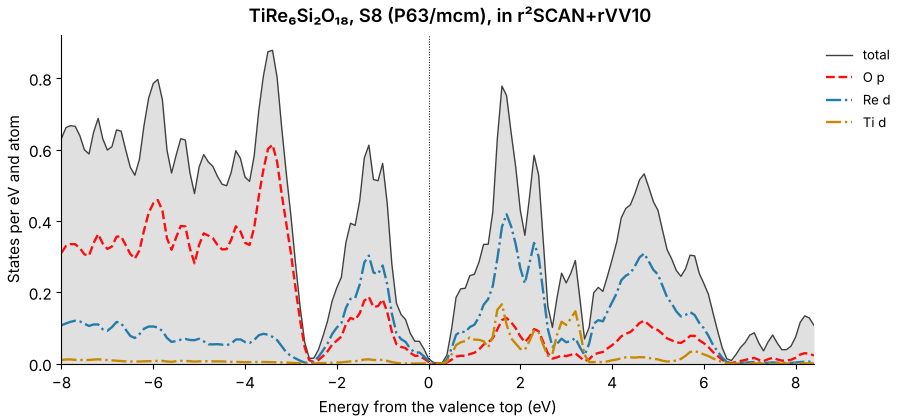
Density of states of S8, smeared by 0.1 eV. The gap on the k-mesh is 0.51 eV. The valence top has most weight on Re d, and the conduction bottom on Re d. No bands along a path were calculated for this cell of 54 atoms.
